# Phonon polaritons: FrMnCl3, polymorph S46

The nominal charges in FrMnCl3 are Fr +1, Mn +2 and Cl -1.

The modes are from r²SCAN+rVV10 with a Hubbard U of 2.74 eV on Mn, and the response to a field from HSE06, in our DFT code. The log of the vibrations tells of the spins and the U.

Light and a polar vibration of the same frequency mix into a phonon polariton. Its wave vector is k = 2πν√ε(ν), where ε(ν) is ε∞ plus each mode's S/(ν₀² − ν²). The strengths S follow from the Born charges and the modes, and are printed in the log of the infrared spectrum.

With ε∞ of 2.880, 2.880 and 3.043 along x, y and z, and without damping, these give the following. A dash marks a negative permittivity, at which no wave travels.

| cm⁻¹ | ε xx | ε yy | ε zz | k/2π along x, y, z's fields (cm⁻¹) |
| --- | --- | --- | --- | --- |
| 5.4 | 5.85 | 5.85 | 8.68 | 13 13 16 |
| 10.4 | 5.88 | 5.88 | 8.79 | 25 25 31 |
| 15.4 | 5.94 | 5.94 | 8.99 | 38 38 46 |
| 20.4 | 6.02 | 6.02 | 9.32 | 50 50 62 |
| 25.4 | 6.14 | 6.14 | 9.86 | 63 63 80 |
| 30.4 | 6.30 | 6.30 | 10.81 | 76 76 100 |
| 35.4 | 6.53 | 6.53 | 12.80 | 90 90 127 |
| 40.4 | 6.84 | 6.84 | 19.32 | 106 106 178 |
| 45.4 | 7.31 | 7.31 | -88.65 | 123 123 – |
| 50.4 | 8.07 | 8.07 | -2.69 | 143 143 – |
| 55.4 | 9.48 | 9.48 | 1.97 | 171 171 78 |
| 60.4 | 12.94 | 12.94 | 3.68 | 217 217 116 |
| 65.4 | 35.08 | 35.08 | 4.60 | 387 387 140 |
| 70.4 | -13.01 | -13.01 | 5.19 | – – 160 |
| 75.4 | -2.07 | -2.07 | 5.64 | – – 179 |
| 80.4 | 0.58 | 0.58 | 6.00 | 61 61 197 |
| 85.4 | 1.79 | 1.79 | 6.32 | 114 114 215 |
| 90.4 | 2.51 | 2.51 | 6.62 | 143 143 233 |
| 95.4 | 3.00 | 3.00 | 6.92 | 165 165 251 |
| 100.4 | 3.37 | 3.37 | 7.24 | 184 184 270 |
| 105.4 | 3.68 | 3.68 | 7.57 | 202 202 290 |
| 110.4 | 3.96 | 3.96 | 7.94 | 220 220 311 |
| 115.4 | 4.24 | 4.24 | 8.35 | 238 238 334 |
| 120.4 | 4.54 | 4.54 | 8.84 | 257 257 358 |
| 125.4 | 4.91 | 4.91 | 9.41 | 278 278 385 |
| 130.4 | 5.39 | 5.39 | 10.12 | 303 303 415 |
| 135.4 | 6.15 | 6.15 | 11.00 | 336 336 449 |
| 140.4 | 7.70 | 7.70 | 12.16 | 390 390 490 |
| 145.4 | 13.59 | 13.59 | 13.73 | 536 536 539 |
| 150.4 | -15.56 | -15.56 | 16.01 | – – 602 |
| 155.4 | -0.75 | -0.75 | 19.62 | – – 688 |
| 160.4 | 1.44 | 1.44 | 26.19 | 193 193 821 |
| 165.4 | 2.39 | 2.39 | 41.96 | 256 256 1071 |
| 170.4 | 2.97 | 2.97 | 131.12 | 293 293 1951 |
| 175.4 | 3.39 | 3.39 | -92.30 | 323 323 – |
| 180.4 | 3.74 | 3.74 | -31.20 | 349 349 – |
| 185.4 | 4.07 | 4.07 | -17.64 | 374 374 – |
| 190.4 | 4.41 | 4.41 | -11.68 | 400 400 – |
| 195.4 | 4.77 | 4.77 | -8.33 | 427 427 – |
| 200.4 | 5.19 | 5.19 | -6.18 | 457 457 – |
| 205.4 | 5.71 | 5.71 | -4.69 | 491 491 – |
| 210.4 | 6.40 | 6.40 | -3.59 | 532 532 – |
| 215.4 | 7.38 | 7.38 | -2.75 | 585 585 – |
| 220.4 | 8.95 | 8.95 | -2.09 | 659 659 – |
| 225.4 | 11.91 | 11.91 | -1.55 | 778 778 – |
| 230.4 | 19.86 | 19.86 | -1.10 | 1027 1027 – |
| 235.4 | 117.72 | 117.72 | -0.73 | 2554 2554 – |
| 240.4 | -21.91 | -21.91 | -0.42 | – – – |
| 245.4 | -8.40 | -8.40 | -0.14 | – – – |
| 250.4 | -4.45 | -4.45 | 0.09 | – – 77 |
| 255.4 | -2.56 | -2.56 | 0.30 | – – 140 |
| 260.4 | -1.45 | -1.45 | 0.49 | – – 181 |
| 265.4 | -0.71 | -0.71 | 0.65 | – – 214 |
| 270.4 | -0.19 | -0.19 | 0.80 | – – 241 |
| 275.4 | 0.20 | 0.20 | 0.93 | 124 124 265 |
| 280.4 | 0.51 | 0.51 | 1.05 | 200 200 287 |
| 285.4 | 0.75 | 0.75 | 1.15 | 247 247 307 |
| 290.4 | 0.95 | 0.95 | 1.25 | 283 283 325 |
| 295.4 | 1.12 | 1.12 | 1.34 | 312 312 342 |
| 300.4 | 1.26 | 1.26 | 1.43 | 337 337 359 |
| 305.4 | 1.38 | 1.38 | 1.50 | 359 359 374 |
| 310.4 | 1.49 | 1.49 | 1.57 | 378 378 389 |
| 315.4 | 1.58 | 1.58 | 1.64 | 396 396 404 |
| 320.4 | 1.66 | 1.66 | 1.70 | 413 413 418 |
| 325.4 | 1.73 | 1.73 | 1.76 | 429 429 431 |
| 330.4 | 1.80 | 1.80 | 1.81 | 443 443 444 |
| 335.4 | 1.86 | 1.86 | 1.86 | 457 457 457 |
| 340.4 | 1.91 | 1.91 | 1.90 | 471 471 470 |

Where some of the whole tensor's principal values are negative and others positive the crystal is hyperbolic, and guides light on cones. These are the ranges over which the number of negative values stays the same, leaving out those narrower than 3 cm⁻¹:

| From (cm⁻¹) | To (cm⁻¹) | Signs |
| --- | --- | --- |
| 45 | 52 | one principal value negative |
| 67 | 79 | two negative |
| 149 | 157 | two negative |
| 173 | 236 | one principal value negative |
| 236 | 248 | all three negative |
| 248 | 273 | two negative |

A flat face binds a surface polariton near where ε rises through −1, and a small sphere resonates where it rises through −2. Taking each axis as if it were isotropic, and leaving out crossings that lie within 1 cm⁻¹ of a mode with strength along that axis:

| Axis | ε = −1 (cm⁻¹) | ε = −2 (cm⁻¹) |
| --- | --- | --- |
| x | 77, 155, 263 | 75, 154, 258 |
| y | 77, 155, 263 | 75, 154, 258 |
| z | 52, 232 | 51, 221 |

With a break of under 0.5 cm⁻¹ taken as none, the widest band in which ε is under −1 is 236.3–263.2 cm⁻¹ along x, 236.3–263.2 cm⁻¹ along y and 172.6–231.7 cm⁻¹ along z. Such a band can end within 1 cm⁻¹ of a mode, and so at a crossing that the table leaves out.

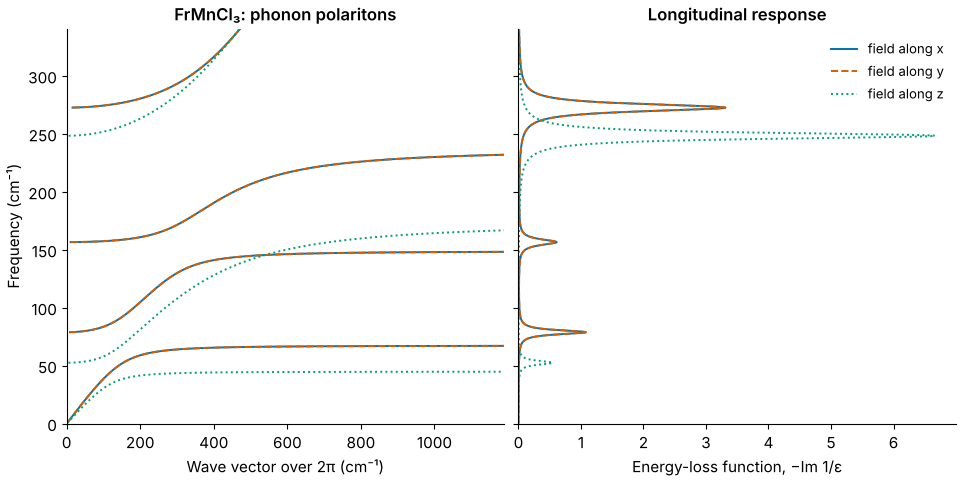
Left: the dispersion of light in polymorph S46 of FrMnCl3, without damping, for a field along each Cartesian axis. No wave travels where a curve is missing. Right: the energy-loss function with the assumed widths, which peaks at the longitudinal frequencies.

The widest ranges over which it is hyperbolic without a break, on a grid with steps of 0.06 cm⁻¹, are 173–236, 248–273 and 67–79 cm⁻¹.
